# Thermoelectric transport: KY6AgAuBr21, polymorph F2

The bands are VASP's, in r²SCAN, with a Hubbard U where the polymorph has one.

The nominal charges in KY6AgAuBr21 are K +1, Y +3, Ag +1, Au +1 and Br -1.

## Thermoelectric transport in KY6AgAuBr21 (F2)

The values are those of one ordering, F2-1, which stands for 68% of the polymorph at 300 K. The other orderings are left out, and so is the scattering by disorder. The bands, and any rates of scattering, are those of the calculation of the carriers.

### From the bands alone

The Seebeck coefficient S is the mean entropy that a carrier takes with it, over its charge. It depends on how the time between collisions changes with energy, and not on its size, so with few carriers, all of one kind, the bands nearly settle it. Rigid bands are filled to each doping. Two simple models show how much it hangs on the scattering: one time for all carriers, and a rate in proportion to the density of states, as sound waves give. σ/τ is the conductivity for each second of that one time. A mean S is tr(σS)/tr σ, in which each direction counts by its conductivity, so off-diagonal terms can put it outside the three entries shown. The second model's rate can turn the sign of S, which is that model's doing and no prediction. Where heat excites about as many carriers as the doping gives, electrons and holes cancel in S, which then hangs on the gap and on the ratio of their times.

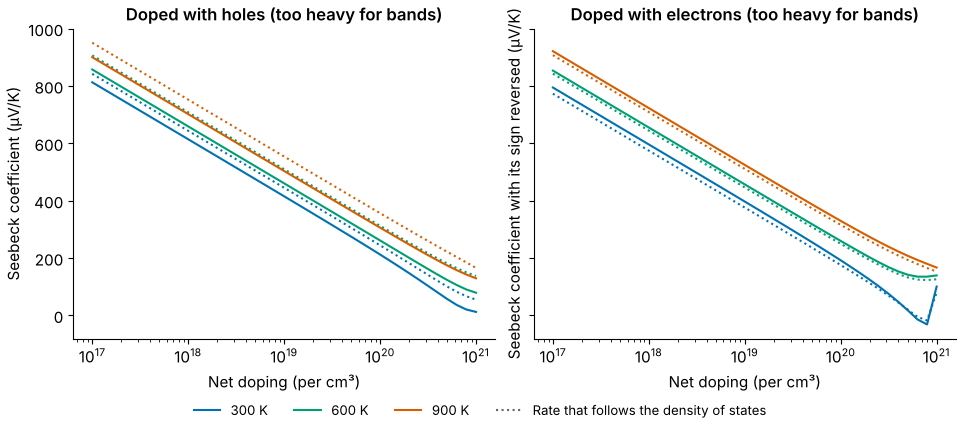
The Seebeck coefficient of KY6AgAuBr21 (F2) from its bands alone, for grains side by side. Solid lines give every carrier the same time between collisions, and dotted ones a rate of scattering in proportion to the density of states. Where the carriers are too heavy for bands, the values are only formal.

With holes, which are too heavy for band transport, so that these are formal values, BoltzTraP2's sums give the following, with S in μV/K:

| T (K) | Net doping per cm³ | Fermi level into the band (eV) | S xx | S yy | S zz | Mean S | Mean S in the second model | σ/τ (S/(m s)) |
| --- | --- | --- | --- | --- | --- | --- | --- | --- |
| 300 | 10¹⁷ | −0.233 | +798 | +938 | +844 | +813 | +842 | 7.25×10¹² |
| 300 | 3×10¹⁷ | −0.205 | +704 | +843 | +750 | +718 | +748 | 2.17×10¹³ |
| 300 | 10¹⁸ | −0.174 | +600 | +739 | +646 | +614 | +644 | 7.24×10¹³ |
| 300 | 3×10¹⁸ | −0.145 | +505 | +645 | +551 | +520 | +549 | 2.17×10¹⁴ |
| 300 | 10¹⁹ | −0.114 | +401 | +541 | +447 | +416 | +445 | 7.18×10¹⁴ |
| 300 | 3×10¹⁹ | −0.085 | +304 | +447 | +353 | +320 | +350 | 2.11×10¹⁵ |
| 300 | 10²⁰ | −0.052 | +195 | +344 | +250 | +213 | +245 | 6.60×10¹⁵ |
| 300 | 3×10²⁰ | −0.018 | +82 | +252 | +160 | +108 | +146 | 1.61×10¹⁶ |
| 300 | 10²¹ | +0.044 | −115 | +109 | +88 | +13 | +55 | 2.40×10¹⁶ |
| 600 | 10¹⁷ | −0.481 | +819 | +937 | +936 | +858 | +907 | 3.85×10¹² |
| 600 | 3×10¹⁷ | −0.424 | +724 | +843 | +842 | +763 | +812 | 1.15×10¹³ |
| 600 | 10¹⁸ | −0.362 | +620 | +739 | +738 | +659 | +708 | 3.85×10¹³ |
| 600 | 3×10¹⁸ | −0.305 | +526 | +644 | +643 | +565 | +614 | 1.15×10¹⁴ |
| 600 | 10¹⁹ | −0.243 | +421 | +540 | +540 | +461 | +510 | 3.83×10¹⁴ |
| 600 | 3×10¹⁹ | −0.185 | +326 | +445 | +446 | +366 | +416 | 1.13×10¹⁵ |
| 600 | 10²⁰ | −0.120 | +219 | +339 | +344 | +262 | +313 | 3.62×10¹⁵ |
| 600 | 3×10²⁰ | −0.056 | +114 | +237 | +254 | +166 | +221 | 9.60×10¹⁵ |
| 600 | 10²¹ | +0.042 | −14 | +105 | +171 | +79 | +138 | 2.14×10¹⁶ |
| 900 | 10¹⁷ | −0.736 | +844 | +950 | +981 | +901 | +951 | 2.97×10¹² |
| 900 | 3×10¹⁷ | −0.650 | +749 | +855 | +886 | +806 | +856 | 8.90×10¹² |
| 900 | 10¹⁸ | −0.557 | +645 | +752 | +783 | +702 | +753 | 2.97×10¹³ |
| 900 | 3×10¹⁸ | −0.472 | +551 | +657 | +688 | +608 | +658 | 8.89×10¹³ |
| 900 | 10¹⁹ | −0.378 | +447 | +553 | +584 | +504 | +554 | 2.96×10¹⁴ |
| 900 | 3×10¹⁹ | −0.292 | +351 | +458 | +490 | +409 | +460 | 8.80×10¹⁴ |
| 900 | 10²⁰ | −0.195 | +246 | +353 | +387 | +306 | +357 | 2.86×10¹⁵ |
| 900 | 3×10²⁰ | −0.101 | +147 | +255 | +293 | +215 | +264 | 8.00×10¹⁵ |
| 900 | 10²¹ | +0.034 | +47 | +143 | +188 | +130 | +166 | 2.22×10¹⁶ |

With four different tenths of the k-points left out of the fit, the mean S at 300 K and 10¹⁹ holes per cm³ is +415.7, +415.2, +415.5 and +415.5.

With electrons, which are too heavy for band transport, so that these are formal values, BoltzTraP2's sums give the following, with S in μV/K:

| T (K) | Net doping per cm³ | Fermi level into the band (eV) | S xx | S yy | S zz | Mean S | Mean S in the second model | σ/τ (S/(m s)) |
| --- | --- | --- | --- | --- | --- | --- | --- | --- |
| 300 | 10¹⁷ | −0.213 | −795 | −798 | −785 | −795 | −773 | 1.03×10¹⁴ |
| 300 | 3×10¹⁷ | −0.184 | −700 | −703 | −690 | −700 | −679 | 3.08×10¹⁴ |
| 300 | 10¹⁸ | −0.153 | −596 | −599 | −586 | −596 | −575 | 1.02×10¹⁵ |
| 300 | 3×10¹⁸ | −0.125 | −501 | −505 | −492 | −502 | −480 | 3.07×10¹⁵ |
| 300 | 10¹⁹ | −0.093 | −397 | −400 | −388 | −397 | −376 | 1.02×10¹⁶ |
| 300 | 3×10¹⁹ | −0.064 | −301 | −304 | −292 | −301 | −281 | 2.98×10¹⁶ |
| 300 | 10²⁰ | −0.031 | −192 | −196 | −184 | −192 | −176 | 9.20×10¹⁶ |
| 300 | 3×10²⁰ | +0.005 | −80 | −84 | −80 | −81 | −74 | 2.15×10¹⁷ |
| 300 | 10²¹ | +0.098 | −88 | −57 | −193 | −101 | −80 | 1.77×10¹⁷ |
| 600 | 10¹⁷ | −0.455 | −848 | −854 | −891 | −854 | −843 | 5.65×10¹³ |
| 600 | 3×10¹⁷ | −0.398 | −754 | −759 | −796 | −759 | −748 | 1.69×10¹⁴ |
| 600 | 10¹⁸ | −0.336 | −650 | −656 | −693 | −655 | −645 | 5.65×10¹⁴ |
| 600 | 3×10¹⁸ | −0.279 | −555 | −561 | −598 | −561 | −550 | 1.69×10¹⁵ |
| 600 | 10¹⁹ | −0.216 | −452 | −457 | −495 | −457 | −446 | 5.61×10¹⁵ |
| 600 | 3×10¹⁹ | −0.158 | −357 | −363 | −401 | −363 | −352 | 1.66×10¹⁶ |
| 600 | 10²⁰ | −0.093 | −254 | −260 | −302 | −260 | −250 | 5.26×10¹⁶ |
| 600 | 3×10²⁰ | −0.026 | −163 | −170 | −225 | −172 | −163 | 1.37×10¹⁷ |
| 600 | 10²¹ | +0.081 | −113 | −135 | −180 | −140 | −126 | 3.45×10¹⁷ |
| 900 | 10¹⁷ | −0.711 | −904 | −920 | −970 | −922 | −908 | 4.45×10¹³ |
| 900 | 3×10¹⁷ | −0.626 | −810 | −826 | −876 | −827 | −813 | 1.33×10¹⁴ |
| 900 | 10¹⁸ | −0.532 | −706 | −722 | −772 | −723 | −709 | 4.45×10¹⁴ |
| 900 | 3×10¹⁸ | −0.447 | −611 | −627 | −678 | −629 | −615 | 1.33×10¹⁵ |
| 900 | 10¹⁹ | −0.353 | −508 | −524 | −574 | −525 | −511 | 4.43×10¹⁵ |
| 900 | 3×10¹⁹ | −0.267 | −413 | −430 | −480 | −431 | −417 | 1.32×10¹⁶ |
| 900 | 10²⁰ | −0.171 | −311 | −328 | −379 | −330 | −316 | 4.30×10¹⁶ |
| 900 | 3×10²⁰ | −0.076 | −222 | −241 | −292 | −243 | −229 | 1.22×10¹⁷ |
| 900 | 10²¹ | +0.051 | −140 | −164 | −202 | −167 | −153 | 3.66×10¹⁷ |

With four different tenths of the k-points left out of the fit, the mean S at 300 K and 10¹⁹ electrons per cm³ is −397.1, −396.8, −397.2 and −396.9.

### Limits

The error bar on a Seebeck coefficient from the bands alone is its largest change when a tenth of the k-points is left out of the fit. That covers the sampling alone, and not the functional or the model. Spin–orbit coupling is left out of F2-1, though heavy elements make up much of a band edge in the run that relaxed the cell, so that side's mass is uncertain. No power factor is given for holes. The holes' conductivity mass is over 3 electron masses, so they would go only about an atomic spacing between collisions, and band transport doesn't describe them. No power factor is given for electrons. The electrons' conductivity mass is over 3 electron masses, so they would go only about an atomic spacing between collisions, and band transport doesn't describe them. The holes are so heavy that they may hop, and the Seebeck coefficient of a band then doesn't apply. The electrons are so heavy that they may hop, and the Seebeck coefficient of a band then doesn't apply. The bands are taken as rigid, and as they are at 0 K. Whether the crystal can be doped so far, or survives these temperatures, isn't decided here.
